# Adsorption of small molecules: CeV3SbF20, polymorph S1

The nominal charges in CeV3SbF20 are Ce +3, V +4, Sb +5 and F -1.

## Set-up

The slabs are cut from polymorph S1, as DFT relaxed it. Its indices are those of the surface energies.

The adsorption energy is E = E_both − E_slab − E_molecule, which is negative where the molecule binds. It bears on how the crystal takes to air, and on its use as a sensor or a catalyst.

The face is (001), on its best cut. It is the upper side of the (001) slab, whose other side differs and isn't searched. It is in a slab of 100 atoms whose surface cell is 11.40 by 7.60 Å at 68.3°, with one molecule in it. The sites are searched in PET-MAD, an open machine-learned potential trained on r²SCAN, with the D3 dispersion correction added. In each try the molecule is turned at random, lowered at a random place until it touches, and relaxed together with 0 of the slab's atoms. Those over 4 Å under the top are held. So are the magnetic atoms and their nearest neighbours, out to 1.15 times each one's shortest distance, where PET-OMat had relaxed them, since PET-MAD has no spin. Any binding to them is therefore unsure, in either direction. Water is also started split, as OH and H. A molecule counts as split if its own bonds have changed. After each try the molecule is taken away and the face relaxed again. If that lies over 0.05 eV under the clean face, the molecule has also set off a change of the face, and E_slab is the changed face's energy. A try doesn't count if it gains over 6 eV, if it only swaps an H with the slab, or if the molecule or a piece of it ends over 4.5 Å from the slab.

## The search

PET-MAD returned −630.7934 eV for the clean slab, and the following for the molecules alone.

| Molecule | Energy (eV) | Bonds (Å) |
| --- | --- | --- |
| H₂O | −15.3019 | O–H 0.96, O–H 0.96 |
| CO₂ | −24.7570 | C–O 1.16, C–O 1.16 |
| CO | −16.0395 | O–C 1.13 |
| NH₃ | −20.7768 | N–H 1.01, N–H 1.01, N–H 1.01 |

### H₂O

The contacts are the shortest distance from each of the molecule's elements to the slab, and name the molecule's atom first. The height is its mean above the face's outermost atom.

| Started | Ended | Energy (eV) | E_slab (eV) | Adsorption energy (eV) | Its bonds (Å) | Closest contacts (Å) | Height (Å) | Face's largest move (Å) | Counts |
| --- | --- | --- | --- | --- | --- | --- | --- | --- | --- |
| whole | whole | −646.6861 | −630.7934 | −0.591 | O–H 0.96, O–H 0.96 | H–F 2.21, O–F 2.66 | −0.43 | 0.00 | yes |
| whole | whole | −646.6859 | −630.7934 | −0.591 | O–H 0.96, O–H 0.96 | H–F 2.25, O–F 2.67 | −0.42 | 0.00 | yes |
| split | whole | −646.6849 | −630.7934 | −0.590 | O–H 0.96, O–H 0.96 | H–F 2.28, O–F 2.67 | −0.44 | 0.00 | yes |
| whole | whole | −646.6843 | −630.7934 | −0.589 | O–H 0.96, O–H 0.96 | H–F 2.14, O–F 2.69 | −0.41 | 0.00 | yes |
| split | whole | −646.6824 | −630.7934 | −0.587 | O–H 0.96, O–H 0.96 | H–F 2.36, O–F 2.66 | −0.43 | 0.00 | yes |
| whole | whole | −646.3190 | −630.7934 | −0.224 | O–H 0.96, O–H 0.96 | H–F 2.45, O–F 3.26 | 1.49 | 0.00 | yes |
| whole | whole | −646.3161 | −630.7934 | −0.221 | O–H 0.96, O–H 0.96 | H–F 2.33, O–F 3.06 | 2.08 | 0.00 | yes |
| whole | whole | −646.3120 | −630.7934 | −0.217 | O–H 0.96, O–H 0.96 | H–F 2.49, O–F 3.08 | 1.43 | 0.00 | yes |
| split | whole | −646.3101 | −630.7934 | −0.215 | O–H 0.96, O–H 0.96 | H–F 2.46, O–F 3.00 | 1.43 | 0.00 | yes |
| whole | whole | −646.3030 | −630.7934 | −0.208 | O–H 0.96, O–H 0.96 | H–F 2.38, O–F 3.05 | 2.21 | 0.00 | yes |
| whole | whole | −646.2996 | −630.7934 | −0.204 | O–H 0.96, O–H 0.96 | H–F 2.41, O–F 3.04 | 2.22 | 0.00 | yes |
| whole | whole | −646.2990 | −630.7934 | −0.204 | O–H 0.96, O–H 0.96 | H–F 2.51, O–F 3.05 | 1.70 | 0.00 | yes |
| whole | whole | −646.2986 | −630.7934 | −0.203 | O–H 0.96, O–H 0.96 | H–F 2.37, O–F 3.04 | 1.63 | 0.00 | yes |
| whole | whole | −646.2876 | −630.7934 | −0.192 | O–H 0.96, O–H 0.96 | H–F 2.50, O–F 3.31 | 1.88 | 0.00 | yes |
| split | whole | −646.2840 | −630.7934 | −0.189 | O–H 0.96, O–H 0.96 | H–F 2.31, O–F 3.11 | 1.17 | 0.00 | yes |
| whole | whole | −646.2628 | −630.7934 | −0.167 | O–H 0.96, O–H 0.96 | H–F 2.34, O–F 3.25 | 2.02 | 0.00 | yes |
| whole | whole | −646.2618 | −630.7934 | −0.166 | O–H 0.96, O–H 0.96 | H–F 2.52, O–F 3.32 | 1.75 | 0.00 | yes |
| whole | whole | −646.2567 | −630.7934 | −0.161 | O–H 0.96, O–H 0.96 | H–F 2.09, O–F 3.05 | 2.13 | 0.00 | yes |
| split | whole | −646.2541 | −630.7934 | −0.159 | O–H 0.96, O–H 0.97 | H–F 2.58, O–F 3.19 | 0.79 | 0.00 | yes, though still falling |
| split | whole | −646.1984 | −630.7934 | −0.103 | O–H 0.96, O–H 0.97 | H–F 2.22, O–F 2.86 | 1.26 | 0.00 | yes, though still falling |
| split | split | −642.7525 | −630.7934 | 3.343 | O–H 0.96 | H–F 0.97, O–F 2.29 | −0.68 | 0.00 | yes |
| split | split | −641.6829 | −630.7934 | 4.412 | O–H 0.96 | H–F 0.95, O–F 2.28 | −0.82 | 0.00 | yes |
| split | split | −641.5626 | −630.7934 | 4.533 | O–H 0.96 | H–V 1.52, O–F 2.26 | −0.82 | 0.00 | yes |
| split | split | −640.6263 | −630.7934 | 5.469 | O–H 0.97 | H–F 0.97, O–F 2.47 | 0.71 | 0.00 | yes |
| split | split | −640.5994 | −630.7934 | 5.496 | O–H 0.97 | H–F 0.96, O–F 2.67 | 0.48 | 0.00 | yes |
| split | split | −640.3785 | −630.7934 | 5.717 | O–H 0.97 | H–F 0.97, O–F 2.50 | 0.38 | 0.00 | yes |
| split | split | −640.3510 | −630.7934 | 5.744 | O–H 0.98 | H–F 0.97, O–F 2.67 | 0.68 | 0.00 | yes, though still falling |
| split | split | −640.1925 | −630.7934 | 5.903 | O–H 0.97 | H–F 0.98, O–F 3.26 | 0.22 | 0.00 | yes, though still falling |

### CO₂

| Started | Ended | Energy (eV) | E_slab (eV) | Adsorption energy (eV) | Its bonds (Å) | Closest contacts (Å) | Height (Å) | Face's largest move (Å) | Counts |
| --- | --- | --- | --- | --- | --- | --- | --- | --- | --- |
| whole | whole | −656.0384 | −630.7934 | −0.488 | C–O 1.15, C–O 1.16 | O–F 2.81, C–F 2.86 | 0.58 | 0.00 | yes |
| whole | whole | −656.0274 | −630.7934 | −0.477 | C–O 1.15, C–O 1.16 | O–F 2.83, C–F 3.27 | 0.54 | 0.00 | yes |
| whole | whole | −656.0267 | −630.7934 | −0.476 | C–O 1.15, C–O 1.16 | O–F 2.84, C–F 3.09 | 0.40 | 0.00 | yes |
| whole | whole | −656.0223 | −630.7934 | −0.472 | C–O 1.15, C–O 1.16 | O–F 2.81, C–F 3.05 | 0.52 | 0.00 | yes |
| whole | whole | −655.8473 | −630.7934 | −0.297 | C–O 1.16, C–O 1.16 | C–F 2.83, O–F 2.90 | 1.64 | 0.00 | yes |
| whole | whole | −655.8450 | −630.7934 | −0.295 | C–O 1.16, C–O 1.16 | C–F 2.85, O–F 3.03 | 1.79 | 0.00 | yes |
| whole | whole | −655.8380 | −630.7934 | −0.288 | C–O 1.16, C–O 1.16 | O–F 2.89, C–F 2.95 | 1.62 | 0.00 | yes |
| whole | whole | −655.8379 | −630.7934 | −0.288 | C–O 1.16, C–O 1.16 | O–F 2.89, C–F 2.94 | 1.72 | 0.00 | yes |
| whole | whole | −655.8325 | −630.7934 | −0.282 | C–O 1.16, C–O 1.16 | O–F 2.92, C–F 2.95 | 1.68 | 0.00 | yes |
| whole | whole | −655.8293 | −630.7934 | −0.279 | C–O 1.16, C–O 1.16 | C–F 2.93, O–F 3.06 | 1.86 | 0.00 | yes |
| whole | whole | −655.7931 | −630.7934 | −0.243 | C–O 1.16, C–O 1.16 | C–F 2.81, O–F 3.02 | 2.23 | 0.00 | yes |
| whole | whole | −655.7930 | −630.7934 | −0.243 | C–O 1.16, C–O 1.16 | C–F 2.88, O–F 2.93 | 2.11 | 0.00 | yes |
| whole | whole | −655.7748 | −630.7934 | −0.224 | C–O 1.16, C–O 1.16 | C–F 2.91, O–F 3.07 | 2.68 | 0.00 | yes |
| whole | whole | −655.7717 | −630.7934 | −0.221 | C–O 1.16, C–O 1.16 | C–F 3.02, O–F 3.07 | 2.16 | 0.00 | yes |

### CO

| Started | Ended | Energy (eV) | E_slab (eV) | Adsorption energy (eV) | Its bonds (Å) | Closest contacts (Å) | Height (Å) | Face's largest move (Å) | Counts |
| --- | --- | --- | --- | --- | --- | --- | --- | --- | --- |
| whole | whole | −647.0600 | −630.7934 | −0.227 | O–C 1.12 | C–F 2.91, O–F 3.14 | 0.43 | 0.00 | yes |
| whole | whole | −647.0026 | −630.7934 | −0.170 | O–C 1.12 | O–F 3.07, C–F 3.26 | 1.94 | 0.00 | yes |
| whole | whole | −647.0003 | −630.7934 | −0.168 | O–C 1.12 | O–F 3.12, C–F 3.23 | 1.91 | 0.00 | yes |
| whole | whole | −646.9896 | −630.7934 | −0.157 | O–C 1.12 | O–F 3.07, C–F 3.11 | 0.72 | 0.00 | yes |
| whole | whole | −646.9879 | −630.7934 | −0.155 | O–C 1.12 | O–F 2.93, C–F 3.05 | 0.83 | 0.00 | yes |
| whole | whole | −646.9843 | −630.7934 | −0.151 | O–C 1.13 | O–F 3.12, C–F 3.21 | 1.74 | 0.00 | yes |
| whole | whole | −646.9822 | −630.7934 | −0.149 | O–C 1.13 | C–F 3.30, O–F 3.31 | 1.79 | 0.00 | yes |
| whole | whole | −646.9762 | −630.7934 | −0.143 | O–C 1.13 | C–F 3.21, O–F 3.30 | 2.11 | 0.00 | yes |
| whole | whole | −646.9695 | −630.7934 | −0.137 | O–C 1.12 | C–F 3.26, O–F 3.33 | 2.24 | 0.00 | yes |
| whole | whole | −646.9674 | −630.7934 | −0.135 | O–C 1.12 | C–F 2.93, O–F 3.00 | 1.58 | 0.00 | yes |
| whole | whole | −646.9635 | −630.7934 | −0.131 | O–C 1.13 | C–F 3.28, O–F 3.33 | 2.19 | 0.00 | yes |
| whole | whole | −646.9532 | −630.7934 | −0.120 | O–C 1.13 | O–F 3.13, C–F 3.14 | 2.36 | 0.00 | yes |
| whole | whole | −646.9520 | −630.7934 | −0.119 | O–C 1.12 | C–F 3.14, O–F 3.16 | 1.93 | 0.00 | yes |
| whole | whole | −646.9212 | −630.7934 | −0.088 | O–C 1.12 | C–F 2.94, O–F 3.01 | 2.45 | 0.00 | yes |

### NH₃

| Started | Ended | Energy (eV) | E_slab (eV) | Adsorption energy (eV) | Its bonds (Å) | Closest contacts (Å) | Height (Å) | Face's largest move (Å) | Counts |
| --- | --- | --- | --- | --- | --- | --- | --- | --- | --- |
| whole | whole | −652.2679 | −630.7934 | −0.698 | N–H 1.01, N–H 1.01, N–H 1.01 | H–F 2.31, N–F 2.66 | −0.42 | 0.00 | yes |
| whole | whole | −651.9037 | −630.7934 | −0.334 | N–H 1.00, N–H 1.00, N–H 1.00 | H–F 2.49, N–F 3.22 | 0.50 | 0.00 | yes |
| whole | whole | −651.8965 | −630.7934 | −0.326 | N–H 1.01, N–H 1.01, N–H 1.01 | H–F 2.58, N–F 3.32 | 0.91 | 0.00 | yes |
| whole | whole | −651.8306 | −630.7934 | −0.260 | N–H 1.01, N–H 1.01, N–H 1.01 | H–F 2.48, N–F 3.21 | 1.91 | 0.00 | yes |
| whole | whole | −651.8027 | −630.7934 | −0.233 | N–H 1.01, N–H 1.01, N–H 1.01 | H–F 2.47, N–F 3.42 | 1.95 | 0.00 | yes |
| whole | whole | −651.7989 | −630.7934 | −0.229 | N–H 1.01, N–H 1.01, N–H 1.01 | H–F 2.31, N–F 3.32 | 2.27 | 0.00 | yes |
| whole | whole | −651.7913 | −630.7934 | −0.221 | N–H 1.01, N–H 1.01, N–H 1.01 | H–F 2.42, N–F 3.26 | 2.19 | 0.00 | yes |
| whole | whole | −651.7884 | −630.7934 | −0.218 | N–H 1.01, N–H 1.01, N–H 1.01 | H–F 2.61, N–F 3.47 | 1.91 | 0.00 | yes |
| whole | whole | −651.7750 | −630.7934 | −0.205 | N–H 1.01, N–H 1.01, N–H 1.01 | H–F 2.73, N–F 3.40 | 1.74 | 0.00 | yes |
| whole | whole | −651.7742 | −630.7934 | −0.204 | N–H 1.01, N–H 1.01, N–H 1.01 | H–F 2.51, N–F 3.28 | 2.33 | 0.00 | yes |
| whole | whole | −651.7570 | −630.7934 | −0.187 | N–H 1.01, N–H 1.01, N–H 1.01 | H–F 2.57, N–F 3.13 | 2.18 | 0.00 | yes |
| whole | whole | −651.7500 | −630.7934 | −0.180 | N–H 1.01, N–H 1.01, N–H 1.01 | H–F 2.25, N–F 3.25 | 2.06 | 0.00 | yes |
| whole | whole | −651.7272 | −630.7934 | −0.157 | N–H 1.01, N–H 1.01, N–H 1.01 | H–F 2.39, N–F 3.36 | 2.82 | 0.00 | yes |
| whole | whole | −651.7125 | −630.7934 | −0.142 | N–H 1.01, N–H 1.01, N–H 1.01 | H–F 2.59, N–F 3.16 | 2.78 | 0.00 | yes |

For the most strongly bound try, NH₃, E = −652.2679 − (−630.7934) − (−20.7768) = −0.698 eV. The whole search took 8 minutes on a machine with 60 CPU cores.

## Result

| Molecule | PET-MAD (eV) | Closest contacts (Å) |
| --- | --- | --- |
| NH₃ | −0.70 | H–F 2.31, N–F 2.66 |
| H₂O | −0.59 | H–F 2.21, O–F 2.66 |
| CO₂ | −0.49 | O–F 2.81, C–F 2.86 |
| CO | −0.23 | C–F 2.91, O–F 3.14 |
| H₂O, split | 3.34 | H–F 0.97, O–F 2.29 |

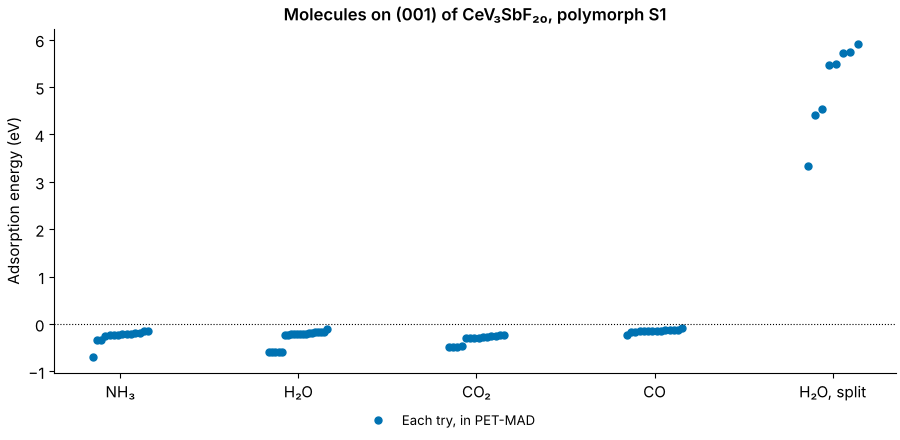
The adsorption energy at the end of each try that counts. Below zero the molecule is bound.

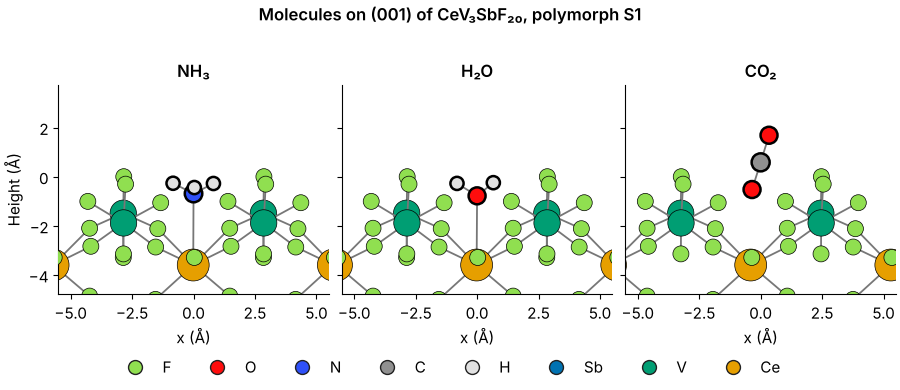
The geometries of the most strongly bound molecules in PET-MAD, seen along y, with a slice of the slab 7.2 Å deep. The molecule's atoms have heavy outlines and are drawn in front, and heights are from the face's outermost atom, which can lie outside the slice.

## Limits

These are static energies at 0 K for one molecule in each cell, with no zero-point energy or entropy. No barrier to splitting was calculated, and a search from random starts can miss the lowest site. Molecules with a spin, such as O₂, were left out, as PET-MAD has none. CO₂ was only started straight, and its lowest try stayed nearly so. Bent and bonded to the face, it might bind far more strongly. No try has a value in DFT, so these have no error bar.

## Warnings and later runs

These are from the report's output for this calculation, and apply here too.

PET-MAD usually overbinds CO₂. On other faces, DFT bound it more weakly in 95% of 257 checks, by a median of 0.15 eV, or 28%.
